# The search for the structures of LiPa2Cr6CuO24 (part 2 of 2)

The nominal charges in LiPa2Cr6CuO24 are Li +1, Pa +5, Cr +6, Cu +1 and O -2. A search relaxed 10152 starts, in cells of up to 34 atoms, and found 956 distinct states, numbered from the lowest. These energies come from the open learned potential PET-OMat (pet-omat-s v1.0.0), an open potential that learned PBE, not from DFT, and are for static structures at zero pressure. They are in meV per atom above the lowest state. A structure is given by its space group, its conventional cell in Å and degrees, and one atom of each site, with its Wyckoff position and fractional coordinates. Wave vectors and meshes refer to the primitive cell that was calculated, which isn't always the one printed. An atom's neighbours are those within 1.2 times the distance of its nearest, with each distance scaled by the two atoms' covalent radii, and any within the sum of those radii.

## The low-lying structures

S19, with 34 atoms in the cell that was calculated:
P1; a 9.149, b 9.504, c 9.641, α 63.6, β 64.0, γ 61.3
Li 0.791 0.735 0.766
Pa 0.036 0.001 0.980
Pa 0.528 0.510 0.453
Cr 0.906 0.626 0.122
Cr 0.864 0.107 0.635
Cr 0.597 0.322 0.142
Cr 0.428 0.826 0.653
Cr 0.261 0.921 0.197
Cr 0.128 0.387 0.644
Cu 0.242 0.187 0.361
O 0.238 0.869 0.802
O 0.419 0.286 0.203
O 0.779 0.152 0.100
O 0.455 0.658 0.604
O 0.049 0.972 0.235
O 0.095 0.228 0.820
O 0.891 0.073 0.813
O 0.842 0.683 0.968
O 0.318 0.410 0.607
O 0.321 0.925 0.007
O 0.979 0.775 0.103
O 0.703 0.298 0.589
O 0.597 0.477 0.982
O 0.588 0.782 0.711
O 0.970 0.560 0.661
O 0.305 0.062 0.208
O 0.735 0.610 0.295
O 0.811 0.960 0.653
O 0.047 0.104 0.491
O 0.058 0.448 0.135
O 0.354 0.724 0.315
O 0.140 0.344 0.492
O 0.604 0.374 0.290
O 0.418 0.990 0.496
Li has 4 O at 1.95–1.99 Å; Pa has 6 or 7 O at 2.14–2.44 Å; Cr has 4 O at 1.59–1.74 Å; Cu has 5 O at 1.97–2.13 Å.
Volume 18.57 Å³/atom. Energy +5.0 meV/atom.

S20, with 34 atoms in the cell that was calculated:
P1; a 9.328, b 9.441, c 9.621, α 62.9, β 63.7, γ 60.7
Li 0.797 0.727 0.759
Pa 0.031 0.006 0.951
Pa 0.542 0.483 0.471
Cr 0.906 0.618 0.118
Cr 0.776 0.133 0.662
Cr 0.616 0.308 0.145
Cr 0.442 0.808 0.656
Cr 0.322 0.914 0.191
Cr 0.125 0.396 0.618
Cu 0.222 0.263 0.286
O 0.240 0.861 0.790
O 0.460 0.253 0.179
O 0.811 0.145 0.111
O 0.496 0.619 0.622
O 0.379 0.719 0.334
O 0.109 0.226 0.794
O 0.866 0.106 0.798
O 0.735 0.600 0.283
O 0.291 0.445 0.588
O 0.190 0.925 0.101
O 0.952 0.787 0.089
O 0.828 0.274 0.484
O 0.617 0.472 0.990
O 0.579 0.788 0.728
O 0.951 0.559 0.638
O 0.220 0.067 0.276
O 0.072 0.444 0.148
O 0.565 0.237 0.709
O 0.826 0.953 0.642
O 0.868 0.647 0.957
O 0.490 0.941 0.055
O 0.157 0.344 0.463
O 0.585 0.357 0.312
O 0.443 0.956 0.488
Li has 4 O at 1.95–2.00 Å; Pa has 6 or 7 O at 2.12–2.44 Å; Cr has 4 O at 1.59–1.75 Å; Cu has 4 O at 1.91–1.97 Å.
Volume 18.55 Å³/atom. Energy +5.1 meV/atom.

S21, with 34 atoms in the cell that was calculated:
P1; a 9.205, b 9.439, c 9.642, α 62.3, β 63.5, γ 61.2
Li 0.779 0.721 0.785
Pa 0.038 0.001 0.981
Pa 0.529 0.509 0.457
Cr 0.921 0.610 0.134
Cr 0.864 0.101 0.641
Cr 0.608 0.328 0.140
Cr 0.425 0.836 0.645
Cr 0.268 0.928 0.188
Cr 0.121 0.400 0.636
Cu 0.233 0.210 0.345
O 0.239 0.873 0.801
O 0.427 0.303 0.185
O 0.783 0.151 0.103
O 0.456 0.663 0.603
O 0.058 0.968 0.233
O 0.087 0.237 0.815
O 0.892 0.069 0.818
O 0.864 0.656 0.977
O 0.306 0.425 0.607
O 0.324 0.940 0.996
O 0.989 0.766 0.107
O 0.692 0.287 0.601
O 0.624 0.490 0.981
O 0.586 0.800 0.697
O 0.961 0.573 0.651
O 0.305 0.074 0.200
O 0.745 0.600 0.304
O 0.824 0.943 0.664
O 0.039 0.115 0.490
O 0.072 0.428 0.161
O 0.371 0.728 0.303
O 0.141 0.359 0.481
O 0.606 0.366 0.300
O 0.406 0.005 0.486
Li has 4 O at 1.98–2.05 Å; Pa has 6 or 7 O at 2.15–2.46 Å; Cr has 4 O at 1.60–1.74 Å; Cu has 6 O at 2.00–2.36 Å.
Volume 18.32 Å³/atom. Energy +5.1 meV/atom.

S22, with 34 atoms in the cell that was calculated:
P1; a 9.257, b 9.364, c 9.775, α 62.1, β 63.8, γ 60.4
Li 0.238 0.265 0.188
Pa 0.964 0.990 0.049
Pa 0.450 0.494 0.531
Cr 0.067 0.656 0.867
Cr 0.237 0.573 0.311
Cr 0.375 0.091 0.864
Cr 0.574 0.893 0.368
Cr 0.664 0.423 0.826
Cr 0.875 0.145 0.384
Cu 0.752 0.796 0.676
O 0.757 0.886 0.211
O 0.536 0.915 0.843
O 0.185 0.071 0.902
O 0.513 0.726 0.412
O 0.601 0.419 0.688
O 0.880 0.126 0.215
O 0.130 0.776 0.198
O 0.243 0.627 0.706
O 0.703 0.323 0.421
O 0.802 0.217 0.908
O 0.036 0.833 0.907
O 0.174 0.558 0.503
O 0.367 0.133 0.010
O 0.422 0.074 0.317
O 0.051 0.167 0.350
O 0.762 0.562 0.736
O 0.896 0.692 0.830
O 0.444 0.537 0.275
O 0.213 0.427 0.290
O 0.100 0.485 0.021
O 0.497 0.482 0.964
O 0.860 0.970 0.537
O 0.401 0.258 0.687
O 0.611 0.879 0.524
Li has 5 O at 2.03–2.16 Å; Pa has 6 or 7 O at 2.15–2.44 Å; Cr has 4 O at 1.59–1.74 Å; Cu has 5 O at 1.95–2.13 Å.
Volume 18.41 Å³/atom. Energy +5.2 meV/atom.
By those neighbours, no two Li share an anion; no two Pa share an anion; no two Cr share an anion; no two Cu share an anion. All the bonds between cations and anions together form a three-dimensional network.

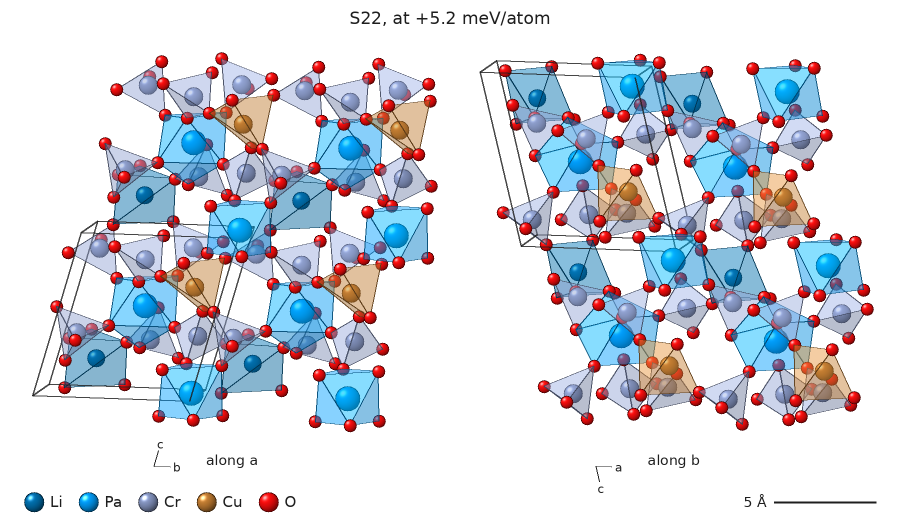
S22, at +5.2 meV/atom, seen along a (left) and along b (right), with its conventional cell outlined. Polyhedra are drawn round Li, Pa, Cr and Cu.

S23, with 34 atoms in the cell that was calculated:
P1; a 9.313, b 9.317, c 10.146, α 116.1, β 90.8, γ 119.0
Li 0.733 0.431 0.107
Pa 0.025 0.002 0.001
Pa 0.526 0.006 0.501
Cr 0.920 0.217 0.809
Cr 0.097 0.897 0.312
Cr 0.636 0.492 0.797
Cr 0.670 0.059 0.164
Cr 0.403 0.517 0.194
Cr 0.229 0.809 0.714
Cu 0.333 0.608 0.891
O 0.059 0.683 0.578
O 0.215 0.307 0.148
O 0.831 0.699 0.851
O 0.649 0.054 0.330
O 0.201 0.952 0.878
O 0.439 0.704 0.367
O 0.764 0.090 0.639
O 0.058 0.026 0.451
O 0.295 0.938 0.375
O 0.950 0.064 0.839
O 0.833 0.030 0.110
O 0.607 0.304 0.628
O 0.390 0.568 0.061
O 0.266 0.668 0.741
O 0.485 0.527 0.778
O 0.490 0.886 0.029
O 0.398 0.948 0.665
O 0.558 0.489 0.203
O 0.708 0.258 0.187
O 0.629 0.439 0.928
O 0.949 0.676 0.242
O 0.857 0.318 0.947
O 0.102 0.954 0.169
O 0.100 0.378 0.808
Li has 5 O at 1.96–2.19 Å; Pa has 6 O at 2.14–2.19 Å; Cr has 4 O at 1.58–1.74 Å; Cu has 5 O at 1.97–2.05 Å.
Volume 19.47 Å³/atom. Energy +5.4 meV/atom.

S24, with 34 atoms in the cell that was calculated:
P1; a 9.283, b 9.439, c 9.693, α 117.6, β 90.3, γ 117.4
Li 0.704 0.445 0.202
Pa 0.242 0.497 0.724
Pa 0.947 0.912 0.860
Cr 0.630 0.712 0.061
Cr 0.255 0.074 0.630
Cr 0.054 0.420 0.046
Cr 0.841 0.426 0.541
Cr 0.345 0.980 0.049
Cr 0.560 0.713 0.531
Cu 0.427 0.877 0.340
O 0.020 0.415 0.565
O 0.900 0.445 0.098
O 0.010 0.199 0.991
O 0.796 0.855 0.019
O 0.356 0.942 0.195
O 0.514 0.848 0.505
O 0.677 0.239 0.510
O 0.207 0.220 0.606
O 0.323 0.795 0.871
O 0.456 0.578 0.897
O 0.734 0.848 0.694
O 0.088 0.445 0.882
O 0.591 0.841 0.221
O 0.394 0.567 0.571
O 0.265 0.928 0.458
O 0.822 0.455 0.392
O 0.100 0.956 0.700
O 0.167 0.990 0.024
O 0.672 0.580 0.090
O 0.510 0.172 0.089
O 0.432 0.198 0.761
O 0.865 0.619 0.718
O 0.225 0.575 0.194
O 0.597 0.588 0.373
Li has 5 O at 2.05–2.18 Å; Pa has 6 O at 2.15–2.20 Å; Cr has 4 O at 1.58–1.74 Å; Cu has 5 O at 1.97–2.22 Å.
Volume 18.88 Å³/atom. Energy +5.5 meV/atom.

S25, with 34 atoms in the cell that was calculated:
P1; a 9.399, b 9.461, c 9.777, α 90.6, β 116.8, γ 119.2
Li 0.477 0.249 0.767
Pa 0.959 0.966 0.952
Pa 0.954 0.464 0.446
Cr 0.145 0.751 0.232
Cr 0.476 0.593 0.624
Cr 0.743 0.057 0.152
Cr 0.018 0.877 0.602
Cr 0.465 0.352 0.120
Cr 0.767 0.177 0.668
Cu 0.563 0.784 0.342
O 0.996 0.890 0.766
O 0.884 0.229 0.319
O 0.887 0.014 0.120
O 0.027 0.704 0.570
O 0.658 0.378 0.294
O 0.907 0.143 0.833
O 0.655 0.764 0.792
O 0.991 0.576 0.262
O 0.907 0.352 0.626
O 0.256 0.173 0.087
O 0.256 0.910 0.379
O 0.257 0.554 0.574
O 0.590 0.893 0.176
O 0.209 0.049 0.636
O 0.630 0.207 0.701
O 0.457 0.515 0.143
O 0.296 0.717 0.222
O 0.481 0.430 0.660
O 0.512 0.633 0.476
O 0.020 0.788 0.059
O 0.490 0.333 0.970
O 0.643 0.014 0.516
O 0.628 0.099 0.000
O 0.832 0.857 0.446
Li has 4 O at 1.99–2.05 Å; Pa has 6 O at 2.16–2.20 Å; Cr has 4 O at 1.58–1.74 Å; Cu has 5 O at 1.97–2.31 Å.
Volume 19.04 Å³/atom. Energy +5.5 meV/atom.

S26, with 34 atoms in the cell that was calculated:
P1; a 9.427, b 9.435, c 9.481, α 91.5, β 117.3, γ 119.9
Li 0.512 0.796 0.268
Pa 0.035 0.989 0.023
Pa 0.048 0.490 0.505
Cr 0.189 0.411 0.289
Cr 0.282 0.916 0.436
Cr 0.517 0.644 0.918
Cr 0.537 0.159 0.123
Cr 0.973 0.084 0.621
Cr 0.908 0.561 0.801
Cu 0.456 0.270 0.747
O 0.335 0.145 0.095
O 0.327 0.631 0.749
O 0.733 0.808 0.946
O 0.744 0.333 0.298
O 0.973 0.261 0.584
O 0.010 0.774 0.901
O 0.131 0.938 0.261
O 0.043 0.474 0.249
O 0.936 0.548 0.635
O 0.953 0.051 0.790
O 0.073 0.211 0.149
O 0.146 0.748 0.485
O 0.517 0.685 0.083
O 0.546 0.181 0.958
O 0.677 0.445 0.736
O 0.791 0.916 0.457
O 0.385 0.557 0.301
O 0.430 0.095 0.595
O 0.408 0.876 0.394
O 0.234 0.398 0.478
O 0.174 0.114 0.657
O 0.018 0.495 0.931
O 0.489 0.458 0.887
O 0.519 0.985 0.151
Li has 5 O at 2.00–2.16 Å; Pa has 6 or 7 O at 2.16–2.41 Å; Cr has 4 O at 1.59–1.73 Å; Cu has 5 O at 1.96–2.16 Å.
Volume 18.04 Å³/atom. Energy +5.5 meV/atom.

S27, with 34 atoms in the cell that was calculated:
P1; a 9.318, b 9.589, c 9.817, α 63.8, β 63.1, γ 61.0
Li 0.931 0.010 0.128
Pa 0.245 0.251 0.292
Pa 0.749 0.750 0.792
Cr 0.895 0.649 0.143
Cr 0.175 0.439 0.597
Cr 0.626 0.365 0.978
Cr 0.429 0.856 0.593
Cr 0.341 0.959 0.083
Cr 0.845 0.126 0.466
Cu 0.546 0.531 0.450
O 0.402 0.027 0.427
O 0.578 0.385 0.833
O 0.796 0.202 0.997
O 0.901 0.807 0.157
O 0.362 0.807 0.238
O 0.677 0.294 0.492
O 0.266 0.896 0.742
O 0.982 0.592 0.660
O 0.521 0.907 0.924
O 0.729 0.603 0.282
O 0.828 0.965 0.638
O 0.665 0.540 0.940
O 0.877 0.693 0.961
O 0.855 0.077 0.324
O 0.329 0.516 0.495
O 0.612 0.812 0.632
O 0.222 0.293 0.748
O 0.170 0.993 0.050
O 0.078 0.482 0.166
O 0.321 0.131 0.116
O 0.159 0.363 0.476
O 0.443 0.695 0.563
O 0.456 0.341 0.151
O 0.027 0.163 0.417
Li has 4 O at 1.94–2.01 Å; Pa has 6 O at 2.15–2.20 Å; Cr has 4 O at 1.58–1.74 Å; Cu has 4 O at 1.92–1.94 Å.
Volume 19.29 Å³/atom. Energy +5.6 meV/atom.

S28, with 34 atoms in the cell that was calculated:
P1; a 9.273, b 9.334, c 10.179, α 116.2, β 90.6, γ 119.0
Li 0.285 0.583 0.893
Pa 0.990 0.008 0.998
Pa 0.490 0.005 0.498
Cr 0.347 0.951 0.834
Cr 0.788 0.204 0.285
Cr 0.921 0.119 0.691
Cr 0.382 0.519 0.202
Cr 0.103 0.797 0.188
Cr 0.611 0.492 0.805
Cu 0.684 0.405 0.108
O 0.579 0.307 0.633
O 0.061 0.942 0.160
O 0.917 0.060 0.832
O 0.407 0.705 0.368
O 0.797 0.704 0.850
O 0.252 0.925 0.362
O 0.366 0.958 0.669
O 0.815 0.060 0.121
O 0.619 0.065 0.336
O 0.181 0.974 0.889
O 0.189 0.309 0.149
O 0.720 0.066 0.622
O 0.181 0.714 0.056
O 0.452 0.515 0.793
O 0.062 0.343 0.765
O 0.386 0.568 0.069
O 0.625 0.444 0.938
O 0.925 0.621 0.178
O 0.539 0.491 0.224
O 0.973 0.001 0.557
O 0.750 0.344 0.259
O 0.527 0.125 0.969
O 0.959 0.330 0.420
O 0.314 0.754 0.808
Li has 5 O at 1.96–2.14 Å; Pa has 6 O at 2.14–2.19 Å; Cr has 4 O at 1.58–1.74 Å; Cu has 5 O at 1.97–2.04 Å.
Volume 19.48 Å³/atom. Energy +5.6 meV/atom.

S29, with 34 atoms in the cell that was calculated:
P1; a 9.281, b 9.360, c 9.728, α 62.1, β 63.9, γ 60.8
Li 0.235 0.264 0.185
Pa 0.962 0.989 0.045
Pa 0.446 0.493 0.531
Cr 0.064 0.656 0.862
Cr 0.232 0.573 0.309
Cr 0.375 0.087 0.865
Cr 0.568 0.896 0.366
Cr 0.670 0.422 0.819
Cr 0.870 0.150 0.380
Cu 0.750 0.798 0.670
O 0.745 0.900 0.203
O 0.540 0.915 0.841
O 0.190 0.056 0.905
O 0.519 0.719 0.414
O 0.592 0.414 0.693
O 0.880 0.129 0.209
O 0.114 0.775 0.206
O 0.238 0.632 0.698
O 0.693 0.323 0.419
O 0.815 0.220 0.893
O 0.029 0.832 0.905
O 0.171 0.544 0.505
O 0.364 0.130 0.012
O 0.410 0.069 0.320
O 0.040 0.179 0.348
O 0.763 0.566 0.717
O 0.895 0.688 0.824
O 0.434 0.555 0.271
O 0.224 0.425 0.277
O 0.100 0.484 0.015
O 0.513 0.477 0.964
O 0.859 0.973 0.533
O 0.395 0.257 0.689
O 0.606 0.890 0.518
Li has 5 O at 2.03–2.16 Å; Pa has 6 or 7 O at 2.15–2.46 Å; Cr has 4 O at 1.59–1.74 Å; Cu has 5 O at 1.95–2.13 Å.
Volume 18.45 Å³/atom. Energy +5.6 meV/atom.

S30, with 34 atoms in the cell that was calculated:
P1; a 9.319, b 9.339, c 10.170, α 116.1, β 90.2, γ 119.6
Li 0.711 0.424 0.109
Pa 0.008 0.998 0.003
Pa 0.510 0.002 0.507
Cr 0.614 0.483 0.806
Cr 0.393 0.516 0.199
Cr 0.212 0.801 0.718
Cr 0.117 0.811 0.214
Cr 0.663 0.063 0.170
Cr 0.900 0.197 0.800
Cu 0.305 0.611 0.915
O 0.754 0.078 0.626
O 0.832 0.038 0.131
O 0.181 0.950 0.876
O 0.273 0.932 0.382
O 0.908 0.037 0.836
O 0.624 0.051 0.332
O 0.587 0.299 0.636
O 0.196 0.306 0.140
O 0.422 0.701 0.370
O 0.814 0.693 0.869
O 0.108 0.970 0.177
O 0.388 0.937 0.671
O 0.493 0.889 0.026
O 0.092 0.347 0.803
O 0.237 0.661 0.754
O 0.161 0.685 0.075
O 0.838 0.308 0.931
O 0.706 0.262 0.191
O 0.932 0.674 0.226
O 0.046 0.675 0.578
O 0.542 0.482 0.218
O 0.597 0.420 0.932
O 0.404 0.577 0.071
O 0.466 0.521 0.787
Li has 5 O at 1.97–2.33 Å; Pa has 6 O at 2.16–2.19 Å; Cr has 4 O at 1.58–1.74 Å; Cu has 6 O at 2.00–2.22 Å.
Volume 19.48 Å³/atom. Energy +5.7 meV/atom.

S31, with 34 atoms in the cell that was calculated:
P1; a 9.473, b 9.520, c 9.814, α 63.0, β 62.3, γ 60.6
Li 0.570 0.483 0.412
Pa 0.251 0.219 0.257
Pa 0.749 0.722 0.757
Cr 0.328 0.032 0.940
Cr 0.865 0.118 0.596
Cr 0.914 0.622 0.091
Cr 0.163 0.528 0.451
Cr 0.646 0.340 0.074
Cr 0.438 0.824 0.557
Cu 0.983 0.007 0.931
O 0.329 0.489 0.487
O 0.091 0.449 0.126
O 0.750 0.604 0.246
O 0.173 0.976 0.980
O 0.621 0.392 0.220
O 0.472 0.654 0.533
O 0.979 0.581 0.609
O 0.148 0.681 0.292
O 0.521 0.867 0.906
O 0.828 0.942 0.633
O 0.609 0.800 0.599
O 0.939 0.795 0.053
O 0.332 0.188 0.783
O 0.268 0.863 0.704
O 0.702 0.283 0.562
O 0.671 0.501 0.899
O 0.899 0.104 0.751
O 0.815 0.171 0.056
O 0.300 0.092 0.097
O 0.471 0.298 0.112
O 0.038 0.133 0.427
O 0.184 0.352 0.419
O 0.882 0.633 0.928
O 0.413 0.990 0.385
Li has 5 O at 2.02–2.18 Å; Pa has 6 O at 2.14–2.20 Å; Cr has 4 O at 1.58–1.74 Å; Cu has 4 O at 1.92–1.99 Å.
Volume 19.20 Å³/atom. Energy +5.7 meV/atom.

S32, with 34 atoms in the cell that was calculated:
P1; a 9.309, b 9.367, c 9.645, α 61.8, β 63.9, γ 61.3
Li 0.983 0.959 0.117
Pa 0.772 0.725 0.774
Pa 0.255 0.230 0.260
Cr 0.654 0.319 0.937
Cr 0.152 0.565 0.445
Cr 0.988 0.645 0.995
Cr 0.839 0.138 0.435
Cr 0.352 0.063 0.928
Cr 0.535 0.801 0.492
Cu 0.466 0.421 0.635
O 0.672 0.304 0.463
O 0.794 0.643 0.037
O 0.980 0.792 0.042
O 0.819 0.155 0.973
O 0.361 0.241 0.774
O 0.679 0.755 0.336
O 0.020 0.176 0.397
O 0.188 0.395 0.394
O 0.332 0.084 0.103
O 0.484 0.300 0.108
O 0.385 0.002 0.429
O 0.121 0.447 0.085
O 0.613 0.328 0.785
O 0.446 0.653 0.599
O 0.322 0.533 0.481
O 0.854 0.100 0.283
O 0.112 0.742 0.296
O 0.190 0.025 0.953
O 0.691 0.502 0.891
O 0.534 0.895 0.889
O 0.981 0.579 0.614
O 0.823 0.963 0.609
O 0.042 0.694 0.795
O 0.628 0.804 0.610
Li has 5 O at 2.03–2.17 Å; Pa has 6 or 7 O at 2.16–2.47 Å; Cr has 4 O at 1.58–1.74 Å; Cu has 5 O at 1.96–2.13 Å.
Volume 18.38 Å³/atom. Energy +5.7 meV/atom.

S33, with 34 atoms in the cell that was calculated:
P1; a 9.367, b 9.382, c 9.965, α 65.1, β 64.0, γ 60.3
Li 0.699 0.759 0.830
Pa 0.008 0.999 0.977
Pa 0.513 0.503 0.468
Cr 0.107 0.714 0.754
Cr 0.951 0.191 0.274
Cr 0.384 0.146 0.771
Cr 0.213 0.600 0.255
Cr 0.620 0.871 0.165
Cr 0.659 0.409 0.815
Cu 0.313 0.301 0.073
O 0.632 0.434 0.646
O 0.813 0.890 0.109
O 0.191 0.126 0.836
O 0.391 0.562 0.299
O 0.824 0.220 0.861
O 0.596 0.715 0.335
O 0.279 0.670 0.592
O 0.022 0.042 0.409
O 0.753 0.336 0.350
O 0.093 0.882 0.797
O 0.185 0.770 0.093
O 0.406 0.305 0.605
O 0.617 0.818 0.032
O 0.699 0.564 0.802
O 0.536 0.969 0.737
O 0.235 0.429 0.228
O 0.483 0.408 0.955
O 0.466 0.051 0.188
O 0.048 0.646 0.397
O 0.402 0.186 0.905
O 0.088 0.281 0.162
O 0.137 0.551 0.897
O 0.926 0.108 0.162
O 0.930 0.761 0.727
Li has 4 O at 1.94–2.03 Å; Pa has 6 O at 2.15–2.20 Å; Cr has 4 O at 1.58–1.74 Å; Cu has 5 O at 1.97–2.17 Å.
Volume 19.41 Å³/atom. Energy +5.7 meV/atom.

S34, with 34 atoms in the cell that was calculated:
P1; a 9.230, b 9.479, c 9.706, α 62.6, β 89.8, γ 61.5
Li 0.470 0.055 0.395
Pa 0.751 0.511 0.240
Pa 0.958 0.102 0.870
Cr 0.632 0.016 0.062
Cr 0.145 0.327 0.544
Cr 0.080 0.320 0.042
Cr 0.844 0.032 0.539
Cr 0.360 0.678 0.941
Cr 0.566 0.581 0.569
Cu 0.266 0.491 0.749
O 0.869 0.045 0.710
O 0.904 0.468 0.075
O 0.048 0.159 0.034
O 0.820 0.008 0.031
O 0.387 0.809 0.783
O 0.551 0.775 0.519
O 0.661 0.059 0.496
O 0.197 0.449 0.585
O 0.326 0.538 0.912
O 0.476 0.190 0.901
O 0.737 0.394 0.735
O 0.103 0.443 0.868
O 0.595 0.044 0.212
O 0.390 0.590 0.607
O 0.298 0.195 0.499
O 0.996 0.833 0.572
O 0.100 0.194 0.709
O 0.185 0.819 0.983
O 0.652 0.809 0.103
O 0.541 0.549 0.100
O 0.961 0.473 0.386
O 0.854 0.213 0.382
O 0.246 0.212 0.187
O 0.601 0.544 0.411
Li has 5 O at 2.04–2.22 Å; Pa has 6 O at 2.14–2.20 Å; Cr has 4 O at 1.58–1.74 Å; Cu has 5 O at 1.97–2.23 Å.
Volume 18.73 Å³/atom. Energy +6.0 meV/atom.

S35, with 34 atoms in the cell that was calculated:
P1; a 9.370, b 9.380, c 9.618, α 62.9, β 63.8, γ 61.1
Li 0.956 0.005 0.968
Pa 0.216 0.249 0.253
Pa 0.727 0.724 0.773
Cr 0.325 0.037 0.941
Cr 0.854 0.118 0.607
Cr 0.983 0.596 0.059
Cr 0.136 0.558 0.457
Cr 0.632 0.334 0.105
Cr 0.438 0.820 0.532
Cu 0.537 0.467 0.439
O 0.294 0.511 0.519
O 0.192 0.496 0.012
O 0.930 0.779 0.077
O 0.177 0.986 0.955
O 0.596 0.395 0.256
O 0.536 0.673 0.440
O 0.947 0.594 0.608
O 0.127 0.724 0.303
O 0.513 0.863 0.937
O 0.805 0.946 0.645
O 0.573 0.807 0.621
O 0.894 0.619 0.925
O 0.354 0.185 0.775
O 0.272 0.790 0.670
O 0.693 0.294 0.566
O 0.658 0.497 0.925
O 0.889 0.100 0.765
O 0.801 0.167 0.096
O 0.267 0.112 0.101
O 0.465 0.288 0.133
O 0.028 0.128 0.443
O 0.171 0.388 0.402
O 0.933 0.455 0.238
O 0.379 0.018 0.393
Li has 4 O at 1.95–1.99 Å; Pa has 6 or 7 O at 2.12–2.43 Å; Cr has 4 O at 1.58–1.75 Å; Cu has 4 O at 1.93–1.95 Å.
Volume 18.58 Å³/atom. Energy +6.0 meV/atom.

S36, with 34 atoms in the cell that was calculated:
P1; a 9.393, b 9.425, c 9.538, α 60.8, β 63.3, γ 61.1
Li 0.995 0.961 0.096
Pa 0.781 0.723 0.766
Pa 0.266 0.229 0.253
Cr 0.661 0.321 0.925
Cr 0.164 0.562 0.437
Cr 0.974 0.646 0.008
Cr 0.859 0.136 0.411
Cr 0.366 0.068 0.909
Cr 0.480 0.798 0.563
Cu 0.492 0.421 0.603
O 0.694 0.305 0.430
O 0.795 0.619 0.046
O 0.938 0.788 0.077
O 0.827 0.155 0.948
O 0.383 0.243 0.746
O 0.540 0.640 0.497
O 0.037 0.167 0.387
O 0.200 0.387 0.395
O 0.345 0.095 0.083
O 0.498 0.294 0.106
O 0.396 0.996 0.420
O 0.125 0.455 0.084
O 0.605 0.346 0.773
O 0.340 0.768 0.738
O 0.333 0.541 0.464
O 0.885 0.100 0.251
O 0.118 0.736 0.283
O 0.201 0.036 0.936
O 0.702 0.499 0.883
O 0.544 0.894 0.878
O 0.998 0.575 0.614
O 0.829 0.963 0.588
O 0.023 0.718 0.801
O 0.650 0.795 0.589
Li has 5 O at 2.04–2.20 Å; Pa has 6 or 7 O at 2.15–2.42 Å; Cr has 4 O at 1.59–1.74 Å; Cu has 5 O at 1.97–2.12 Å.
Volume 18.23 Å³/atom. Energy +6.1 meV/atom.

S37, with 34 atoms in the cell that was calculated:
P1; a 9.301, b 9.451, c 9.645, α 117.3, β 90.4, γ 117.5
Li 0.701 0.440 0.196
Pa 0.241 0.497 0.724
Pa 0.947 0.908 0.856
Cr 0.631 0.714 0.062
Cr 0.258 0.078 0.633
Cr 0.045 0.411 0.043
Cr 0.838 0.423 0.539
Cr 0.343 0.977 0.047
Cr 0.559 0.711 0.529
Cu 0.442 0.897 0.350
O 0.020 0.416 0.563
O 0.879 0.416 0.079
O 0.013 0.194 0.985
O 0.795 0.855 0.017
O 0.361 0.939 0.193
O 0.512 0.847 0.505
O 0.677 0.234 0.509
O 0.205 0.221 0.610
O 0.323 0.795 0.868
O 0.455 0.579 0.900
O 0.736 0.846 0.690
O 0.090 0.449 0.884
O 0.595 0.842 0.224
O 0.396 0.566 0.572
O 0.275 0.940 0.460
O 0.816 0.450 0.389
O 0.103 0.952 0.698
O 0.162 0.982 0.024
O 0.676 0.583 0.089
O 0.505 0.171 0.085
O 0.433 0.203 0.766
O 0.861 0.614 0.716
O 0.203 0.568 0.200
O 0.592 0.586 0.368
Li has 5 O at 2.03–2.21 Å; Pa has 6 O at 2.14–2.20 Å; Cr has 4 O at 1.58–1.74 Å; Cu has 4 O at 1.95–1.98 Å.
Volume 18.88 Å³/atom. Energy +6.2 meV/atom.

S38, with 34 atoms in the cell that was calculated:
P1; a 9.242, b 9.403, c 9.703, α 61.6, β 63.7, γ 61.1
Li 0.248 0.227 0.315
Pa 0.040 0.001 0.975
Pa 0.527 0.507 0.458
Cr 0.921 0.603 0.137
Cr 0.841 0.085 0.662
Cr 0.622 0.347 0.122
Cr 0.420 0.840 0.639
Cr 0.269 0.926 0.181
Cr 0.115 0.406 0.631
Cu 0.749 0.699 0.820
O 0.239 0.870 0.798
O 0.446 0.327 0.156
O 0.792 0.169 0.088
O 0.455 0.662 0.600
O 0.061 0.958 0.227
O 0.087 0.238 0.810
O 0.884 0.068 0.825
O 0.748 0.595 0.306
O 0.299 0.435 0.597
O 0.323 0.942 0.989
O 0.984 0.766 0.103
O 0.675 0.278 0.611
O 0.643 0.520 0.965
O 0.585 0.809 0.684
O 0.950 0.578 0.650
O 0.297 0.073 0.195
O 0.075 0.423 0.169
O 0.785 0.923 0.711
O 0.009 0.082 0.511
O 0.866 0.640 0.981
O 0.378 0.724 0.295
O 0.130 0.364 0.482
O 0.614 0.370 0.292
O 0.393 0.009 0.480
Li has 5 O at 2.05–2.16 Å; Pa has 6 or 7 O at 2.15–2.45 Å; Cr has 4 O at 1.59–1.74 Å; Cu has 5 O at 1.97–2.11 Å.
Volume 18.34 Å³/atom. Energy +6.2 meV/atom.

S50, with 34 atoms in the cell that was calculated:
P1; a 9.430, b 9.487, c 9.662, α 64.0, β 63.7, γ 62.4
Li 0.943 0.027 0.095
Pa 0.249 0.267 0.265
Pa 0.752 0.765 0.767
Cr 0.923 0.657 0.105
Cr 0.150 0.446 0.599
Cr 0.633 0.368 0.936
Cr 0.438 0.865 0.568
Cr 0.346 0.950 0.073
Cr 0.850 0.145 0.443
Cu 0.520 0.465 0.591
O 0.389 0.043 0.411
O 0.585 0.384 0.785
O 0.795 0.206 0.961
O 0.929 0.819 0.115
O 0.356 0.801 0.234
O 0.679 0.303 0.476
O 0.282 0.872 0.726
O 0.972 0.620 0.618
O 0.530 0.900 0.919
O 0.891 0.699 0.925
O 0.838 0.980 0.614
O 0.675 0.543 0.896
O 0.771 0.605 0.250
O 0.864 0.099 0.295
O 0.311 0.479 0.584
O 0.608 0.849 0.606
O 0.118 0.295 0.755
O 0.185 0.983 0.029
O 0.106 0.492 0.122
O 0.322 0.128 0.104
O 0.186 0.396 0.431
O 0.487 0.698 0.522
O 0.470 0.347 0.110
O 0.022 0.195 0.398
Li has 4 O at 1.96–2.03 Å; Pa has 6 O at 2.15–2.21 Å; Cr has 4 O at 1.58–1.74 Å; Cu has 4 O at 1.92–1.95 Å.
Volume 19.31 Å³/atom. Energy +6.8 meV/atom.
By those neighbours, no two Li share an anion; no two Pa share an anion; no two Cr share an anion; no two Cu share an anion. All the bonds between cations and anions together form a three-dimensional network.

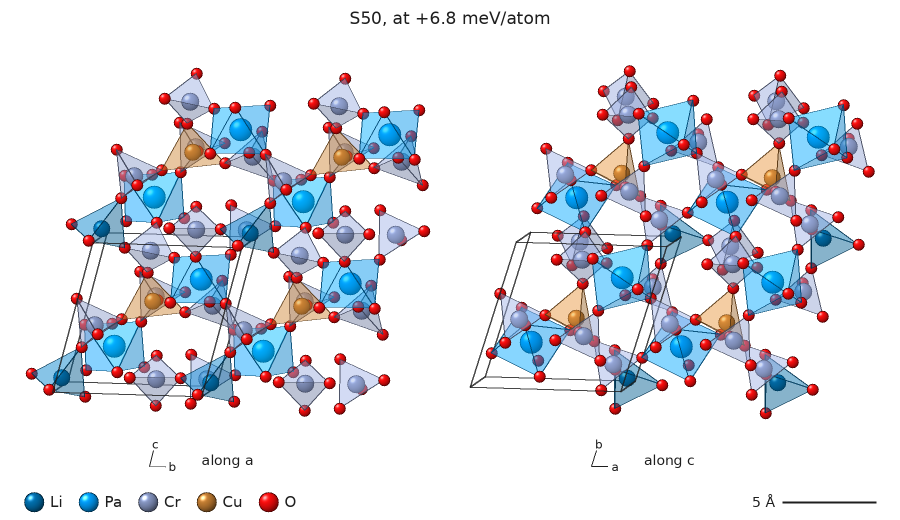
S50, at +6.8 meV/atom, seen along a (left) and along c (right), with its conventional cell outlined. Polyhedra are drawn round Li, Pa, Cr and Cu.

S115, with 34 atoms in the cell that was calculated:
P1; a 9.661, b 9.672, c 9.845, α 60.6, β 90.0, γ 60.0
Li 0.725 0.552 0.174
Pa 0.011 0.977 0.034
Pa 0.507 0.986 0.521
Cr 0.335 0.763 0.852
Cr 0.418 0.755 0.348
Cr 0.900 0.484 0.852
Cr 0.104 0.478 0.349
Cr 0.615 0.047 0.854
Cr 0.828 0.071 0.349
Cu 0.270 0.459 0.810
O 0.081 0.686 0.189
O 0.730 0.686 0.679
O 0.933 0.278 0.880
O 0.281 0.276 0.372
O 0.582 0.050 0.681
O 0.875 0.046 0.189
O 0.235 0.893 0.186
O 0.365 0.903 0.678
O 0.651 0.069 0.375
O 0.787 0.053 0.882
O 0.158 0.907 0.880
O 0.444 0.908 0.371
O 0.070 0.482 0.832
O 0.939 0.485 0.308
O 0.792 0.270 0.307
O 0.448 0.235 0.835
O 0.315 0.614 0.834
O 0.577 0.629 0.310
O 0.404 0.614 0.514
O 0.496 0.642 0.008
O 0.648 0.853 0.011
O 0.984 0.895 0.514
O 0.863 0.488 0.008
O 0.128 0.465 0.515
Li has 6 O at 2.07–2.24 Å; Pa has 6 O at 2.15–2.20 Å; Cr has 4 O at 1.59–1.74 Å; Cu has 3 O at 1.86–1.87 Å.
Volume 19.32 Å³/atom. Energy +9.6 meV/atom.
By those neighbours, no two Li share an anion; no two Pa share an anion; no two Cr share an anion; no two Cu share an anion. All the bonds between cations and anions together form a three-dimensional network.

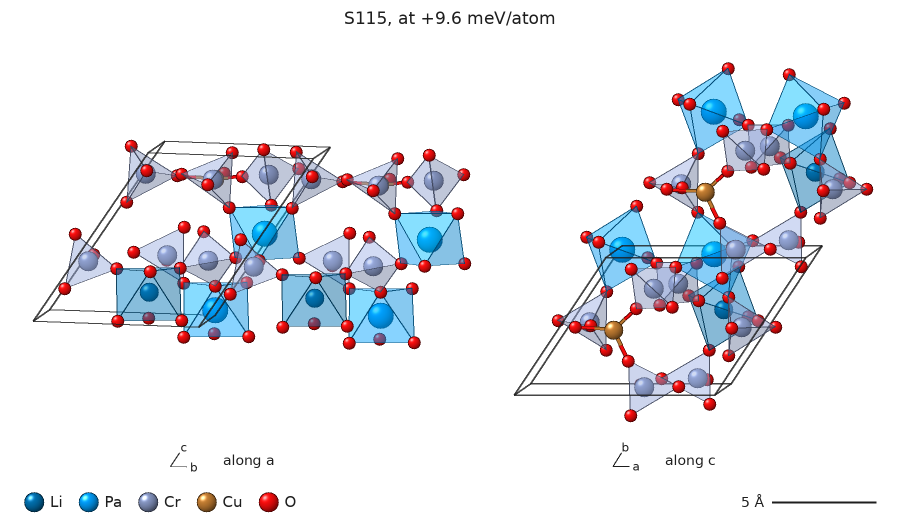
S115, at +9.6 meV/atom, seen along a (left) and along c (right), with its conventional cell outlined. Polyhedra are drawn round Li, Pa and Cr.

The lowest state's formation energy from the elements is -1.662 eV per atom. It lies at +75.0 meV/atom against the lowest mixture of the competing phases that were tried. At 0 K in this potential, LiPa2Cr6CuO24 is unstable against decomposition into Cr2O3, Li2CrO4, PaCrO4, Cu3O4 and O2. In this potential, at 100, 200 and 300 K LiPa2Cr6CuO24 is unstable, and would split into Cr2O3, Cu3O4, Li2CrO4, O2 and PaCrO4; at 450, 600, 750 and 900 K it is unstable, and would split into Cr2O3, CuO, Li2CrO4, LiPa3O8 and O2.
